# Local structure and the atoms' vibrations: Al3Co2Cu9B2P2Cl36, polymorph F2

The nominal charges in Al3Co2Cu9B2P2Cl36 are Al +3, Co +3, Cu +1, B +3, P +3 and Cl -1.

The phonons here are calculated in the learned interatomic potential that was used for the structure search.

Total scattering and X-ray absorption fine structure see distances between atoms, blurred by vibration. Neighbours tend to move together, so the blur is less than their separate motions would give. For two atoms joined by the unit vector d, the mean square relative displacement is σ² = d·U₁·d + d·U₂·d − 2⟨(d·u₁)(d·u₂)⟩, where U is an atom's own mean square displacement and the last term is summed over all the phonons with their phases.

Polymorph F2's values are those of ordering F2-1 (P1, 54 atoms) alone. It stands for 100% of the weight at 300 K, which is its own and that of any other orderings that weren't calculated and are assigned to it. It is periodic, so disorder among the sites isn't included.

## Polymorph F2

The phonons are the learned potential's, from a supercell of 1782 atoms and a mesh of 6×6×6 wave vectors. Distances are those of its static structure, with no thermal expansion.

### Near contacts

Each row is a set of contacts that symmetry makes equal, in the first shell of its two elements. Two elements are listed if their shortest distance is within 1.25 times the larger of their nearest-neighbour distances. A shell ends at the widest gap in their distances that begins within 1.35 times the shortest. σ² is in Å². The last column is the share of the two atoms' separate motion at 300 K that their moving together removes.

| Pair | Length (Å) | In the primitive cell | σ² at 20 K | σ² at 100 K | σ² at 200 K | σ² at 300 K | σ² at 450 K | σ² at 600 K | Correlation |
| --- | --- | --- | --- | --- | --- | --- | --- | --- | --- |
| B–Cl | 1.798 | 1 | 0.0027 | 0.0027 | 0.0027 | 0.0029 | 0.0033 | 0.0039 | 94% |
| B–Cl | 1.800 | 1 | 0.0027 | 0.0027 | 0.0028 | 0.0030 | 0.0034 | 0.0040 | 95% |
| B–Cl | 1.805 | 1 | 0.0027 | 0.0027 | 0.0028 | 0.0030 | 0.0035 | 0.0041 | 95% |
| B–Cl | 1.847 | 1 | 0.0030 | 0.0031 | 0.0032 | 0.0035 | 0.0041 | 0.0049 | 94% |
| B–Cl | 1.861 | 1 | 0.0032 | 0.0032 | 0.0033 | 0.0036 | 0.0044 | 0.0053 | 93% |
| B–Cl | 1.866 | 1 | 0.0032 | 0.0033 | 0.0034 | 0.0038 | 0.0045 | 0.0055 | 94% |
| B–Cl | 1.914 | 1 | 0.0037 | 0.0037 | 0.0040 | 0.0045 | 0.0056 | 0.0069 | 90% |
| B–Cl | 1.979 | 1 | 0.0046 | 0.0048 | 0.0054 | 0.0065 | 0.0086 | 0.0109 | 86% |
| Al–Cl | 2.090 | 1 | 0.0021 | 0.0021 | 0.0022 | 0.0025 | 0.0031 | 0.0038 | 95% |
| Al–Cl | 2.134 | 1 | 0.0023 | 0.0023 | 0.0025 | 0.0030 | 0.0038 | 0.0047 | 95% |
| Al–Cl | 2.135 | 1 | 0.0023 | 0.0023 | 0.0025 | 0.0029 | 0.0037 | 0.0046 | 94% |
| Al–Cl | 2.138 | 1 | 0.0023 | 0.0023 | 0.0025 | 0.0030 | 0.0038 | 0.0047 | 94% |
| Al–Cl | 2.142 | 1 | 0.0023 | 0.0024 | 0.0026 | 0.0030 | 0.0039 | 0.0048 | 94% |
| Al–Cl | 2.143 | 1 | 0.0023 | 0.0024 | 0.0026 | 0.0030 | 0.0038 | 0.0048 | 95% |
| Al–Cl | 2.143 | 1 | 0.0023 | 0.0024 | 0.0026 | 0.0030 | 0.0039 | 0.0049 | 94% |
| Al–Cl | 2.151 | 1 | 0.0024 | 0.0024 | 0.0026 | 0.0030 | 0.0039 | 0.0049 | 95% |
| Al–Cl | 2.154 | 1 | 0.0024 | 0.0024 | 0.0027 | 0.0031 | 0.0041 | 0.0051 | 93% |
| Al–Cl | 2.155 | 1 | 0.0024 | 0.0024 | 0.0027 | 0.0031 | 0.0040 | 0.0050 | 93% |
| Al–Cl | 2.155 | 1 | 0.0024 | 0.0024 | 0.0026 | 0.0031 | 0.0040 | 0.0050 | 94% |
| Al–Cl | 2.199 | 1 | 0.0027 | 0.0028 | 0.0031 | 0.0038 | 0.0050 | 0.0064 | 92% |
| P–Cl | 1.931 | 1 | 0.0016 | 0.0016 | 0.0016 | 0.0018 | 0.0021 | 0.0025 | 98% |
| P–Cl | 1.934 | 1 | 0.0016 | 0.0016 | 0.0016 | 0.0018 | 0.0021 | 0.0026 | 98% |
| P–Cl | 1.935 | 1 | 0.0016 | 0.0016 | 0.0017 | 0.0018 | 0.0021 | 0.0026 | 98% |
| P–Cl | 1.938 | 1 | 0.0016 | 0.0016 | 0.0017 | 0.0018 | 0.0022 | 0.0026 | 97% |
| P–Cl | 2.004 | 1 | 0.0019 | 0.0019 | 0.0020 | 0.0022 | 0.0028 | 0.0034 | 96% |
| P–Cl | 2.019 | 1 | 0.0019 | 0.0019 | 0.0021 | 0.0023 | 0.0029 | 0.0036 | 96% |
| P–Cl | 2.025 | 1 | 0.0020 | 0.0020 | 0.0021 | 0.0024 | 0.0030 | 0.0037 | 96% |
| Cu–P | 2.180 | 1 | 0.0025 | 0.0027 | 0.0035 | 0.0046 | 0.0065 | 0.0084 | 91% |
| Co–Cl | 2.234 | 1 | 0.0023 | 0.0025 | 0.0030 | 0.0038 | 0.0053 | 0.0068 | 92% |
| Co–Cl | 2.241 | 1 | 0.0023 | 0.0024 | 0.0029 | 0.0037 | 0.0050 | 0.0065 | 95% |
| Co–Cl | 2.268 | 1 | 0.0025 | 0.0026 | 0.0032 | 0.0041 | 0.0057 | 0.0074 | 92% |
| Co–Cl | 2.273 | 1 | 0.0025 | 0.0026 | 0.0032 | 0.0042 | 0.0058 | 0.0075 | 93% |
| Co–Cl | 2.287 | 1 | 0.0026 | 0.0027 | 0.0034 | 0.0044 | 0.0061 | 0.0079 | 93% |
| Co–Cl | 2.311 | 1 | 0.0027 | 0.0029 | 0.0037 | 0.0048 | 0.0067 | 0.0088 | 90% |
| Co–Cl | 2.311 | 1 | 0.0027 | 0.0029 | 0.0037 | 0.0049 | 0.0068 | 0.0089 | 91% |
| Co–Cl | 2.324 | 1 | 0.0028 | 0.0030 | 0.0040 | 0.0054 | 0.0076 | 0.0099 | 90% |
| Cu–Cl | 2.148 | 1 | 0.0023 | 0.0026 | 0.0034 | 0.0044 | 0.0061 | 0.0080 | 94% |
| Cu–Cl | 2.152 | 1 | 0.0023 | 0.0026 | 0.0033 | 0.0043 | 0.0060 | 0.0078 | 94% |
| Cu–Cl | 2.234 | 1 | 0.0032 | 0.0043 | 0.0065 | 0.0091 | 0.0132 | 0.0173 | 92% |
| Cu–Cl | 2.243 | 1 | 0.0030 | 0.0035 | 0.0049 | 0.0066 | 0.0094 | 0.0123 | 91% |
| Cu–Cl | 2.245 | 1 | 0.0030 | 0.0034 | 0.0047 | 0.0063 | 0.0090 | 0.0118 | 91% |
| Cu–Cl | 2.271 | 1 | 0.0032 | 0.0039 | 0.0057 | 0.0078 | 0.0112 | 0.0147 | 89% |
| Cu–Cl | 2.274 | 1 | 0.0040 | 0.0068 | 0.0113 | 0.0163 | 0.0240 | 0.0318 | 89% |
| Cu–Cl | 2.281 | 1 | 0.0033 | 0.0041 | 0.0060 | 0.0083 | 0.0119 | 0.0157 | 89% |
| Cu–Cl | 2.283 | 1 | 0.0034 | 0.0042 | 0.0062 | 0.0086 | 0.0124 | 0.0163 | 88% |
| Cu–Cl | 2.292 | 1 | 0.0034 | 0.0041 | 0.0059 | 0.0082 | 0.0118 | 0.0155 | 88% |
| Cu–Cl | 2.305 | 1 | 0.0036 | 0.0046 | 0.0071 | 0.0100 | 0.0145 | 0.0191 | 86% |
| Cu–Cl | 2.326 | 1 | 0.0040 | 0.0059 | 0.0095 | 0.0136 | 0.0200 | 0.0264 | 80% |
| Cu–Cl | 2.331 | 1 | 0.0039 | 0.0053 | 0.0083 | 0.0118 | 0.0172 | 0.0227 | 86% |
| Cu–Cl | 2.331 | 1 | 0.0040 | 0.0054 | 0.0086 | 0.0123 | 0.0179 | 0.0237 | 83% |
| Cu–Cl | 2.336 | 1 | 0.0040 | 0.0056 | 0.0089 | 0.0127 | 0.0186 | 0.0246 | 83% |
| Cu–Cl | 2.343 | 1 | 0.0036 | 0.0044 | 0.0066 | 0.0093 | 0.0134 | 0.0177 | 85% |
| Cu–Cl | 2.350 | 1 | 0.0037 | 0.0044 | 0.0067 | 0.0093 | 0.0134 | 0.0177 | 83% |
| Cu–Cl | 2.351 | 1 | 0.0036 | 0.0045 | 0.0069 | 0.0096 | 0.0140 | 0.0184 | 83% |
| Cu–Cl | 2.359 | 1 | 0.0044 | 0.0065 | 0.0108 | 0.0155 | 0.0228 | 0.0301 | 80% |
| Cu–Cl | 2.360 | 1 | 0.0041 | 0.0052 | 0.0082 | 0.0116 | 0.0170 | 0.0224 | 84% |
| Cu–Cl | 2.361 | 1 | 0.0044 | 0.0063 | 0.0104 | 0.0149 | 0.0218 | 0.0289 | 81% |
| Cu–Cl | 2.366 | 1 | 0.0045 | 0.0070 | 0.0118 | 0.0169 | 0.0249 | 0.0330 | 78% |
| Cu–Cl | 2.372 | 1 | 0.0046 | 0.0070 | 0.0116 | 0.0168 | 0.0246 | 0.0326 | 79% |
| Cu–Cl | 2.373 | 1 | 0.0046 | 0.0070 | 0.0117 | 0.0168 | 0.0248 | 0.0328 | 80% |
| Cu–Cl | 2.387 | 1 | 0.0045 | 0.0068 | 0.0113 | 0.0162 | 0.0239 | 0.0316 | 76% |
| Cu–Cl | 2.403 | 1 | 0.0049 | 0.0077 | 0.0131 | 0.0190 | 0.0280 | 0.0371 | 78% |
| Cu–Cl | 2.415 | 1 | 0.0061 | 0.0120 | 0.0216 | 0.0318 | 0.0472 | 0.0626 | 76% |
| Cu–Cl | 2.423 | 1 | 0.0056 | 0.0097 | 0.0170 | 0.0247 | 0.0366 | 0.0486 | 72% |
| Cu–Cl | 2.434 | 1 | 0.0054 | 0.0087 | 0.0151 | 0.0220 | 0.0325 | 0.0431 | 68% |
| Cu–Cl | 2.436 | 1 | 0.0060 | 0.0111 | 0.0197 | 0.0289 | 0.0428 | 0.0569 | 67% |
| Cu–Cl | 2.506 | 1 | 0.0082 | 0.0195 | 0.0366 | 0.0542 | 0.0808 | 0.1075 | 55% |
| Cu–Cl | 2.523 | 1 | 0.0090 | 0.0208 | 0.0392 | 0.0580 | 0.0866 | 0.1152 | 67% |
| Cu–Cl | 2.652 | 1 | 0.0182 | 0.0637 | 0.1249 | 0.1867 | 0.2795 | 0.3725 | 15% |
| Cu–Cl | 2.842 | 1 | 0.0155 | 0.0526 | 0.1028 | 0.1535 | 0.2297 | 0.3061 | 20% |

Where a shell is narrow, a measurement sees its thermal σ² and the static variance of its lengths added together. By kind, and split at any gap of over 0.2 Å, these are:

| Pair | Contacts in the primitive cell | Mean length (Å) | Static variance (Å²) | Thermal σ² at 20 K (Å²) | At 300 K | Range of lengths (Å) | Range of σ² at 300 K |
| --- | --- | --- | --- | --- | --- | --- | --- |
| B–Cl | 8 | 1.859 | 0.0035 | 0.0032 | 0.0038 | 1.798 to 1.979 | 0.0029 to 0.0065 |
| Al–Cl | 12 | 2.145 | 0.0005 | 0.0024 | 0.0030 | 2.090 to 2.199 | 0.0025 to 0.0038 |
| P–Cl | 7 | 1.969 | 0.0017 | 0.0017 | 0.0020 | 1.931 to 2.025 | 0.0018 to 0.0024 |
| Cu–P | 1 | 2.180 | 0.0000 | 0.0025 | 0.0046 | 2.180 to 2.180 | 0.0046 to 0.0046 |
| Co–Cl | 8 | 2.281 | 0.0010 | 0.0026 | 0.0044 | 2.234 to 2.324 | 0.0037 to 0.0054 |
| Cu–Cl | 34 | 2.362 | 0.0164 | 0.0051 | 0.0252 | 2.148 to 2.842 | 0.0043 to 0.1867 |

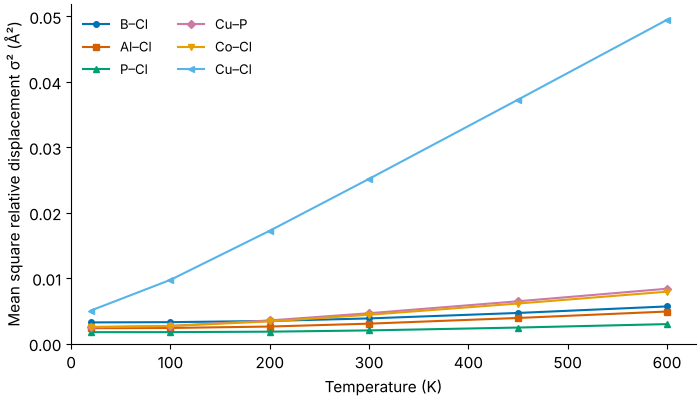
The mean σ² of each kind of near contact in F2. A stiff bond has a small value that rises slowly.

### Pair distribution

Every pair within 13.5 Å adds a Gaussian of variance σ² at its distance. With ρᵢⱼ(r) the pairs of two elements per Å and per atom, each counted from both of its atoms, ρ the atoms per Å³ and w an element's weight, G(r) = Σ wᵢ·wⱼ·ρᵢⱼ(r)/(⟨w⟩²·r) − 4πr·ρ. Here ρ = 1/24.030. For X-rays w is taken as the atomic number, and for neutrons it is the natural element's scattering length in pymatgen's table. At 300 K, in 1/Å²:

| r (Å) | X-rays | neutrons |
| --- | --- | --- |
| 1.20 | −0.63 | −0.63 |
| 1.30 | −0.68 | −0.68 |
| 1.40 | −0.73 | −0.73 |
| 1.50 | −0.78 | −0.78 |
| 1.60 | −0.83 | −0.83 |
| 1.70 | −0.86 | −0.81 |
| 1.80 | −0.75 | −0.39 |
| 1.90 | −0.43 | −0.18 |
| 2.00 | −0.39 | −0.37 |
| 2.10 | 0.38 | 0.00 |
| 2.20 | 1.63 | 0.62 |
| 2.30 | 1.88 | 0.66 |
| 2.40 | 0.66 | 0.05 |
| 2.50 | −0.43 | −0.67 |
| 2.60 | −0.96 | −1.08 |
| 2.70 | −1.17 | −1.26 |
| 2.80 | −1.25 | −1.33 |
| 2.90 | −1.10 | −1.10 |
| 3.00 | −0.64 | −0.41 |
| 3.10 | −0.39 | −0.10 |
| 3.20 | −0.47 | −0.30 |
| 3.30 | −0.38 | −0.24 |
| 3.40 | 0.23 | 0.60 |
| 3.50 | 0.93 | 1.52 |
| 3.60 | 1.32 | 1.91 |
| 3.70 | 1.42 | 1.90 |
| 3.80 | 1.38 | 1.73 |
| 3.90 | 1.19 | 1.40 |
| 4.00 | 0.90 | 0.96 |
| 4.10 | 0.64 | 0.57 |
| 4.20 | 0.47 | 0.30 |
| 4.30 | 0.30 | 0.06 |
| 4.40 | 0.06 | −0.23 |
| 4.50 | −0.22 | −0.52 |
| 4.60 | −0.50 | −0.77 |
| 4.70 | −0.73 | −0.95 |
| 4.80 | −0.86 | −1.02 |
| 4.90 | −0.87 | −0.97 |
| 5.00 | −0.78 | −0.84 |
| 5.10 | −0.67 | −0.72 |
| 5.20 | −0.61 | −0.66 |
| 5.30 | −0.57 | −0.65 |
| 5.40 | −0.51 | −0.65 |
| 5.50 | −0.42 | −0.64 |
| 5.60 | −0.33 | −0.60 |
| 5.70 | −0.26 | −0.50 |
| 5.80 | −0.19 | −0.33 |
| 5.90 | −0.09 | −0.09 |
| 6.00 | 0.08 | 0.21 |
| 6.10 | 0.31 | 0.57 |
| 6.20 | 0.56 | 0.92 |
| 6.30 | 0.77 | 1.19 |
| 6.40 | 0.89 | 1.30 |
| 6.50 | 0.90 | 1.25 |
| 6.60 | 0.80 | 1.05 |
| 6.70 | 0.60 | 0.77 |
| 6.80 | 0.34 | 0.43 |
| 6.90 | 0.06 | 0.11 |
| 7.00 | −0.16 | −0.14 |
| 7.10 | −0.29 | −0.29 |
| 7.20 | −0.29 | −0.31 |
| 7.30 | −0.18 | −0.24 |
| 7.40 | −0.02 | −0.11 |
| 7.50 | 0.13 | 0.01 |
| 7.60 | 0.24 | 0.09 |
| 7.70 | 0.28 | 0.13 |
| 7.80 | 0.23 | 0.12 |
| 7.90 | 0.13 | 0.08 |
| 8.00 | 0.00 | 0.01 |

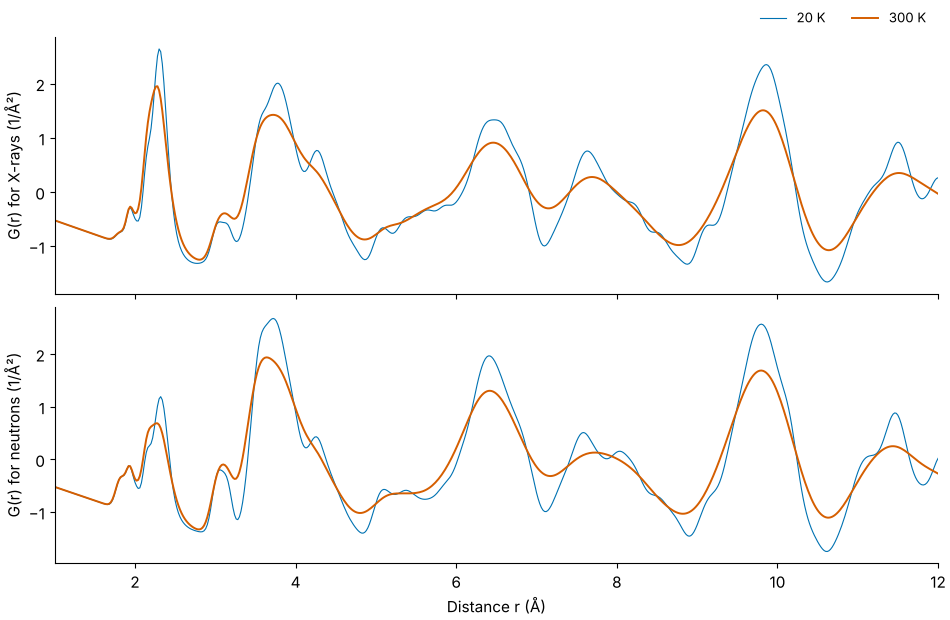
The reduced pair distribution function of F2 at 20 and 300 K, weighted for X-rays and for neutrons. The peaks' widths come from harmonic vibration alone, with no instrument's blur.

### Kinetic energies and isotopes

An atom's kinetic energy K is half of its share of every mode's energy, and its mean force constant is its mass times its mean square angular frequency. K exceeds the classical 3kT/2 by an amount that, when hot, goes as the force constant over the mass, so among one element's sites the stiffest draws the heavy isotopes most. Modes too soft to count elsewhere are given their classical energy here. For a nominal isotope one unit heavier than the element's mean mass m, whether or not it has one, ln β = (K/kT − 3/2)/(m + 1), to first order in the mass. For the first site below at 300 K that is (66.408/25.852 − 1.5)/(10.81 + 1) = 90.50×10⁻³. Between two phases at equilibrium the difference of their 1000 ln β is the vibrational part of the fractionation, per thousand. In the heaviest elements the nucleus's size matters more.

| Element | Atoms | Nearest neighbour (Å) | K at 20 K (meV) | K at 300 K | K at 600 K | Force constant (N/m) | 1000 ln β at 300 K | At 600 K |
| --- | --- | --- | --- | --- | --- | --- | --- | --- |
| B | 1 | 1.798 | 58.834 | 66.408 | 93.125 | 280 | 90.50 | 25.50 |
| B | 1 | 1.800 | 57.714 | 65.815 | 92.854 | 276 | 88.56 | 25.05 |
| Al | 1 | 2.134 | 34.170 | 50.250 | 83.657 | 267 | 15.86 | 4.22 |
| Al | 1 | 2.138 | 34.259 | 50.308 | 83.690 | 268 | 15.94 | 4.24 |
| Al | 1 | 2.090 | 34.277 | 50.380 | 83.742 | 271 | 16.04 | 4.28 |
| P | 1 | 2.004 | 36.028 | 51.625 | 84.450 | 347 | 15.54 | 4.17 |
| P | 1 | 1.931 | 44.906 | 58.112 | 88.287 | 549 | 23.39 | 6.49 |
| Cl | 1 | 2.268 | 17.924 | 42.034 | 79.217 | 94 | 3.45 | 0.88 |
| Cl | 1 | 2.019 | 16.705 | 42.725 | 79.636 | 119 | 4.19 | 1.10 |
| Cl | 1 | 2.025 | 16.846 | 42.630 | 79.580 | 116 | 4.09 | 1.07 |
| Cl | 1 | 2.004 | 17.173 | 42.879 | 79.723 | 124 | 4.35 | 1.15 |
| Cl | 1 | 2.134 | 16.467 | 42.150 | 79.310 | 100 | 3.58 | 0.93 |
| Cl | 1 | 2.143 | 16.484 | 42.168 | 79.317 | 100 | 3.60 | 0.93 |
| Cl | 1 | 2.154 | 17.178 | 42.238 | 79.347 | 102 | 3.67 | 0.95 |
| Cl | 1 | 2.151 | 16.986 | 42.279 | 79.371 | 103 | 3.72 | 0.96 |
| Cl | 1 | 2.143 | 16.789 | 42.128 | 79.294 | 99 | 3.56 | 0.92 |
| Cl | 1 | 2.138 | 17.532 | 42.392 | 79.431 | 107 | 3.83 | 1.00 |
| Cl | 1 | 2.155 | 17.034 | 42.204 | 79.330 | 101 | 3.64 | 0.94 |
| Cl | 1 | 2.142 | 16.589 | 42.122 | 79.293 | 99 | 3.55 | 0.92 |
| Cl | 1 | 1.798 | 18.387 | 43.222 | 79.938 | 138 | 4.72 | 1.26 |
| Cl | 1 | 1.861 | 19.503 | 43.166 | 79.848 | 131 | 4.66 | 1.22 |
| Cl | 1 | 1.914 | 20.104 | 43.199 | 79.843 | 130 | 4.69 | 1.21 |
| Cl | 1 | 1.847 | 19.577 | 43.263 | 79.909 | 135 | 4.76 | 1.25 |
| Cl | 1 | 1.938 | 19.184 | 44.017 | 80.365 | 162 | 5.56 | 1.49 |
| Cl | 1 | 1.934 | 19.207 | 44.065 | 80.395 | 164 | 5.61 | 1.51 |
| Cl | 1 | 1.931 | 19.054 | 44.083 | 80.408 | 165 | 5.63 | 1.51 |
| Cl | 1 | 1.935 | 19.176 | 44.077 | 80.400 | 164 | 5.62 | 1.51 |
| Cl | 1 | 2.241 | 16.461 | 41.871 | 79.138 | 90 | 3.28 | 0.84 |
| Cl | 1 | 2.273 | 16.125 | 41.774 | 79.087 | 87 | 3.18 | 0.81 |
| Cl | 1 | 2.311 | 16.819 | 41.787 | 79.089 | 87 | 3.19 | 0.81 |
| Cl | 1 | 2.152 | 17.517 | 42.209 | 79.314 | 100 | 3.64 | 0.93 |
| Cl | 1 | 2.155 | 17.072 | 42.213 | 79.335 | 101 | 3.65 | 0.94 |
| Cl | 1 | 2.090 | 15.764 | 42.336 | 79.433 | 108 | 3.78 | 1.00 |
| Cl | 1 | 2.199 | 17.095 | 41.918 | 79.168 | 91 | 3.33 | 0.86 |
| Cl | 1 | 2.135 | 17.249 | 42.368 | 79.422 | 106 | 3.81 | 0.99 |
| Cl | 1 | 2.148 | 17.418 | 42.062 | 79.236 | 95 | 3.49 | 0.89 |
| Cl | 1 | 2.234 | 15.335 | 41.394 | 78.888 | 75 | 2.78 | 0.71 |
| Cl | 1 | 2.271 | 17.763 | 41.912 | 79.149 | 90 | 3.33 | 0.85 |
| Cl | 1 | 2.234 | 17.032 | 41.945 | 79.176 | 92 | 3.36 | 0.86 |
| Cl | 1 | 1.805 | 17.682 | 43.045 | 79.839 | 132 | 4.53 | 1.21 |
| Cl | 1 | 1.979 | 19.648 | 42.643 | 79.533 | 112 | 4.10 | 1.05 |
| Cl | 1 | 1.800 | 17.605 | 43.088 | 79.865 | 133 | 4.57 | 1.23 |
| Cl | 1 | 1.866 | 19.538 | 43.234 | 79.882 | 133 | 4.73 | 1.23 |
| Co | 1 | 2.241 | 16.085 | 41.870 | 79.140 | 149 | 2.00 | 0.51 |
| Co | 1 | 2.234 | 16.458 | 41.993 | 79.207 | 156 | 2.08 | 0.53 |
| Cu | 1 | 2.243 | 7.996 | 39.641 | 77.993 | 44 | 0.52 | 0.13 |
| Cu | 1 | 2.180 | 11.595 | 40.303 | 78.331 | 78 | 0.91 | 0.23 |
| Cu | 1 | 2.283 | 8.917 | 39.752 | 78.049 | 50 | 0.58 | 0.15 |
| Cu | 1 | 2.292 | 8.399 | 39.650 | 77.997 | 45 | 0.52 | 0.13 |
| Cu | 1 | 2.245 | 8.481 | 39.722 | 78.034 | 48 | 0.57 | 0.14 |
| Cu | 1 | 2.148 | 10.008 | 40.587 | 78.492 | 95 | 1.08 | 0.28 |
| Cu | 1 | 2.281 | 7.993 | 39.609 | 77.977 | 43 | 0.50 | 0.13 |
| Cu | 1 | 2.234 | 7.306 | 39.672 | 78.011 | 46 | 0.54 | 0.14 |
| Cu | 1 | 2.271 | 8.790 | 39.754 | 78.050 | 50 | 0.58 | 0.15 |

## Limits

As a test, six supercells were drawn from the harmonic phonons' own distribution of displacements, with zero-point motion. This is the rms force that the harmonic constants miss in them, as a share of the whole, at the first of 100, 300 and 600 K where it passes 40%. The test's supercell is smaller than the phonons', and has harmonic constants of its own. A large share need not shift an element's mean frequency much.

| T (K) | All atoms of F2 | B | Al | P | Cl | Co | Cu |
| --- | --- | --- | --- | --- | --- | --- | --- |
| 100 | 26% | 20% | 19% | 17% | 27% | 19% | 57% |
| 300 | 71% | 27% | 27% | 35% | 70% | 29% | 92% |

The motion is harmonic, so the peaks are symmetric. These values have no error bar of their own. For these phonons DFT's structure of F2 was relaxed afresh in the learned potential, which changed it by 3.4% in volume and up to 0.68 Å in an atom's place. The phonons are those of the result, which can differ from the search's structure too. The potential has no spins, so magnetic order, its heat capacity and its coupling to the lattice are left out. In F2 71% of the rms force at 300 K isn't harmonic, so its values at that temperature and above are rough. For Cu in F2 57% of the rms force isn't harmonic at 100 K, so that element's motion is rough from there. No separate long-range electric term is added to the phonons, so the splitting of longitudinal from transverse optical modes is missing at Γ and rough near it. Neutrons are strongly absorbed by natural B, and that absorption is left out.
